# Inelastic neutron scattering: Ga2Sb5F21, polymorph S2

The nominal charges in Ga2Sb5F21 are Ga +3, Sb +3 and F -1.

The phonons here are calculated in the learned interatomic potential that was used for the structure search.

A neutron that creates a phonon loses that phonon's energy, so the scattering at each momentum transfer Q maps the spectrum. For one mode of angular frequency ω and eigenvector e, the strength is |Σ b·exp(−Q·U·Q/2)·(Q·e)/√m|²·(n + 1)·ħ/(2ω). Σ runs over the primitive cell's N atoms, b is the natural element's coherent scattering length in pymatgen's table, U the atom's mean square displacement, m its mass and n the mode's occupation. The dynamical matrix is taken at Q with the atoms' positions in its phases, so e already holds the phase factor through which the atoms interfere. S(Q, E) is the sum of the strengths in an energy bin, averaged over the directions of Q, and divided by N and by the bin's width. Modes under 0.1 THz are left out.

## Polymorph S2

The phonons are the learned potential's, from a supercell of 2632 atoms. In each of 40 shells of Q, 0.25 1/Å thick, 100 vectors were drawn at random. The table gives S(Q, E) in thousandths of fm² per meV and atom, averaged over ranges of Q in 1/Å. Empty rows are skipped. Below the optical modes the scattering comes from few of the vectors, and is the least sure. Warming fills the low modes, but its thermal factor also weakens every one-phonon line, so the warm spectrum can lie under the cold one at high energies.

| Energy (meV) | 20 K, Q 0 to 2 | 20 K, Q 2 to 4 | 20 K, Q 4 to 6 | 20 K, Q 6 to 8 | 20 K, Q 8 to 10 | 300 K, Q 2 to 10 |
| --- | --- | --- | --- | --- | --- | --- |
| 0.0 to 2.1 | 0.8 | 15.3 | 35.8 | 104.7 | 146.1 | 345.9 |
| 2.1 to 4.3 | 2.8 | 33.3 | 86.6 | 160.8 | 201.9 | 365.0 |
| 4.3 to 6.4 | 4.1 | 47.3 | 124.7 | 207.9 | 273.3 | 349.5 |
| 6.4 to 8.5 | 4.8 | 50.4 | 126.8 | 226.4 | 297.0 | 286.3 |
| 8.5 to 10.7 | 4.1 | 42.4 | 106.4 | 192.7 | 248.0 | 193.1 |
| 10.7 to 12.8 | 3.9 | 45.3 | 114.0 | 196.2 | 255.5 | 171.2 |
| 12.8 to 15.0 | 3.1 | 38.1 | 93.1 | 166.3 | 215.2 | 124.8 |
| 15.0 to 17.1 | 2.6 | 29.3 | 74.4 | 123.9 | 164.2 | 88.3 |
| 17.1 to 19.2 | 2.1 | 27.6 | 66.9 | 112.2 | 154.7 | 72.1 |
| 19.2 to 21.4 | 1.9 | 21.4 | 51.9 | 92.4 | 123.8 | 52.9 |
| 21.4 to 23.5 | 2.2 | 21.9 | 55.9 | 92.6 | 128.9 | 52.6 |
| 23.5 to 25.6 | 2.3 | 22.3 | 53.7 | 93.6 | 133.0 | 50.5 |
| 25.6 to 27.8 | 2.4 | 19.1 | 47.2 | 81.6 | 110.0 | 42.4 |
| 27.8 to 29.9 | 2.8 | 18.0 | 47.2 | 77.0 | 106.9 | 37.9 |
| 29.9 to 32.1 | 2.7 | 15.7 | 40.1 | 69.0 | 95.1 | 32.0 |
| 32.1 to 34.2 | 3.3 | 18.4 | 44.2 | 80.9 | 115.2 | 36.3 |
| 34.2 to 36.3 | 2.5 | 11.9 | 28.7 | 51.5 | 73.4 | 22.8 |
| 36.3 to 38.5 | 2.5 | 11.8 | 28.5 | 54.1 | 74.1 | 23.1 |
| 38.5 to 40.6 | 1.5 | 7.0 | 16.9 | 32.2 | 44.5 | 13.9 |
| 40.6 to 42.7 | 1.1 | 4.7 | 12.3 | 20.5 | 32.7 | 10.0 |
| 42.7 to 44.9 | 1.1 | 5.1 | 12.8 | 23.6 | 34.5 | 10.9 |
| 44.9 to 47.0 | 1.1 | 6.3 | 14.2 | 27.9 | 39.3 | 12.6 |
| 47.0 to 49.2 | 0.2 | 1.3 | 3.8 | 6.8 | 8.9 | 3.0 |
| 49.2 to 51.3 | 0.2 | 1.7 | 4.5 | 7.5 | 11.3 | 3.6 |
| 51.3 to 53.4 | 0.4 | 3.2 | 8.6 | 15.2 | 21.8 | 7.0 |
| 53.4 to 55.6 | 0.5 | 3.2 | 9.1 | 14.4 | 20.3 | 6.8 |
| 55.6 to 57.7 | 0.5 | 3.3 | 8.5 | 14.5 | 21.4 | 6.8 |
| 57.7 to 59.8 | 0.7 | 3.7 | 9.3 | 15.6 | 24.9 | 7.4 |
| 59.8 to 62.0 | 0.7 | 4.4 | 11.5 | 17.1 | 29.1 | 8.6 |
| 62.0 to 64.1 | 0.5 | 2.3 | 6.7 | 10.9 | 17.4 | 4.9 |
| 64.1 to 66.3 | 0.4 | 2.6 | 6.5 | 11.3 | 17.2 | 4.7 |
| 66.3 to 68.4 | 0.7 | 4.3 | 11.4 | 18.9 | 28.2 | 7.8 |
| 68.4 to 70.5 | 0.6 | 4.1 | 10.1 | 16.2 | 25.6 | 6.8 |
| 70.5 to 72.7 | 0.2 | 1.4 | 3.9 | 6.5 | 8.1 | 2.4 |
| 72.7 to 74.8 | 0.6 | 2.3 | 6.2 | 9.7 | 17.0 | 4.2 |
| 74.8 to 76.9 | 1.5 | 5.6 | 14.3 | 25.8 | 42.5 | 10.5 |
| 76.9 to 79.1 | 0.7 | 2.3 | 5.7 | 9.7 | 15.1 | 4.2 |
| 79.1 to 81.2 | 0.8 | 3.3 | 8.1 | 14.4 | 22.2 | 5.5 |
| 81.2 to 83.4 | 0.0 | 0.2 | 0.7 | 0.9 | 1.1 | 0.3 |

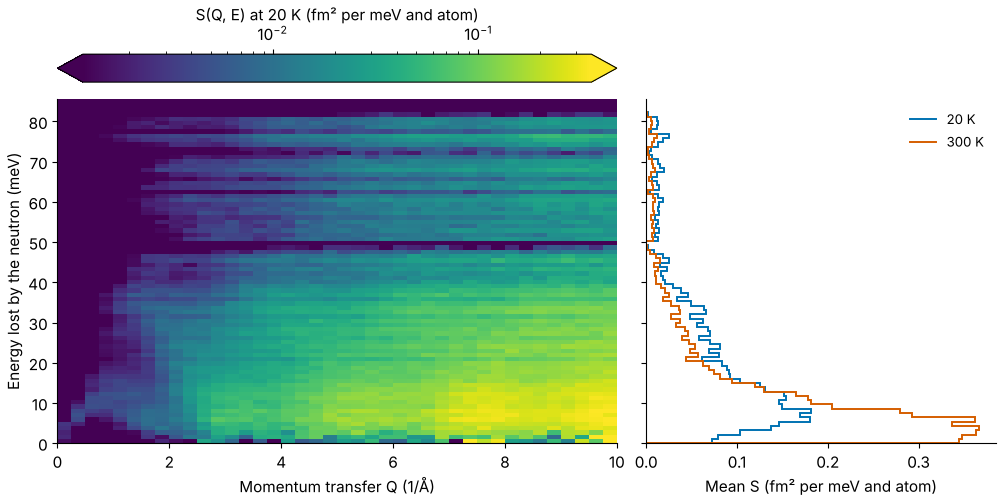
The coherent one-phonon scattering by a powder of S2 at 20 K (left, on a logarithmic scale), and its mean over Q from 2 to 10 1/Å at two temperatures (right). The speckle comes from sampling 100 vectors in each shell of Q.

These are the peaks of the mean spectrum at 20 K. A peak is a bin, 1.07 meV wide, that stands over three combined standard errors above the dip between it and any higher one. The search starts after the first bin that lies wholly above 0.1 THz, and at most the ten highest are listed.

| Energy (meV) | THz | S (fm² per meV and atom) | Standard error of S over ten batches of directions |
| --- | --- | --- | --- |
| 8.0 | 1.94 | 0.1812 | ±0.0019 |
| 21.9 | 5.30 | 0.0805 | ±0.0013 |
| 24.0 | 5.81 | 0.0808 | ±0.0009 |
| 27.3 | 6.59 | 0.0703 | ±0.0010 |
| 30.5 | 7.36 | 0.0622 | ±0.0007 |
| 32.6 | 7.88 | 0.0659 | ±0.0008 |
| 36.9 | 8.91 | 0.0460 | ±0.0008 |
| 43.3 | 10.47 | 0.0224 | ±0.0005 |
| 45.4 | 10.98 | 0.0255 | ±0.0005 |
| 76.4 | 18.48 | 0.0252 | ±0.0003 |

## Limits

As a test, six supercells were drawn from the harmonic phonons' own distribution of displacements, with zero-point motion. This is the rms force that the harmonic constants miss in them, as a share of the whole, at the first of 100, 300 and 600 K where it passes 40%. The test's supercell is smaller than the phonons', and has harmonic constants of its own. A large share need not shift an element's mean frequency much.

| T (K) | All atoms of S2 | F | Ga | Sb |
| --- | --- | --- | --- | --- |
| 600 | 42% | 43% | 39% | 43% |

The bars cover the sampling alone. Incoherent scattering, absorption, scattering by several phonons and the modes' widths are left out, as is which Q and E an instrument can reach. With the force constants interpolated between the supercell's own wave vectors, S2 has imaginary modes down to 0.65i THz, which are left out of any sum that meets them. At q = (0, 1/2, 0) in the conventional cell's reciprocal axes, interpolation gives 0.65i THz, and a supercell that holds that wave vector gives 0.70 THz. So that mode is an artefact of the interpolation. False softness tends to overstate the atoms' thermal motion, and makes other values that hang on the lowest modes less sure. In S2 42% of the rms force at 600 K isn't harmonic, so its values at that temperature and above are rough. No separate long-range electric term is added to the phonons, so the splitting of longitudinal from transverse optical modes is missing at Γ and rough near it.
